# Polymorphs under pressure: Rb3SrCaCdCl9, polymorph F4

DFT here is VASP in r²SCAN+rVV10.

The nominal charges in Rb3SrCaCdCl9 are Rb +1, Sr +2, Ca +2, Cd +2 and Cl -1.

## The polymorphs of Rb3SrCaCdCl9 under pressure

Pressure favours the denser polymorph, since its free energy rises at a rate equal to its volume. All are counted from F4, which has the lowest free energy at 300 K among those calculated in DFT, though it need not have the lowest static energy. To first order, one that lies ΔF above it and differs in volume by ΔV overtakes it at P = −ΔF/ΔV, where one GPa times one Å³ is 6.2415 meV. The static energy ΔE gives a second estimate, without vibrations or the orderings' entropy.

No new runs are needed for this. A static energy is that of the polymorph's lowest state, as it was relaxed for the ranking in r²SCAN+rVV10, with no spin–orbit coupling, and a volume is the mean over its states by their shares at 300 K. The free energies are those of the polymorphs' ranking, which adds the learned potential's harmonic vibrations and the orderings' entropy to DFT's energies. A relaxation settles a volume only roughly, so a ΔV within a chosen 0.5%, here 0.149 Å³/atom, is taken to leave the crossing unresolved.

| polymorph | volume (Å³/atom) | ΔV (Å³/atom) | ΔF at 300 K (meV/atom) | static ΔE (meV/atom) | crossing at 300 K (GPa) | static crossing (GPa) |
| --- | --- | --- | --- | --- | --- | --- |
| F4 | 29.925 | 0.000 | 0.00 | 0.00 | — | — |
| F1 | 29.734 | -0.191 | +0.37 | -6.52 | 0.31 | already lower |
| F3 | 29.879 | -0.046 | +4.22 | -4.01 | unresolved | unresolved |
| S1112 | 29.879 | -0.046 | +4.30 | -1.01 | unresolved | unresolved |
| S1117 | 29.866 | -0.059 | +4.63 | -1.18 | unresolved | unresolved |
| S1114 | 29.866 | -0.059 | +4.77 | -1.12 | unresolved | unresolved |
| S1094 | 29.784 | -0.141 | +5.27 | -2.38 | unresolved | unresolved |
| S1102 | 29.788 | -0.137 | +5.85 | -1.42 | unresolved | unresolved |
| F2 | 28.676 | -1.249 | +6.21 | -7.56 | 0.80 | already lower |
| S891 | 28.387 | -1.538 | +9.08 | -7.05 | 0.95 | already lower |
| S1353 | 29.471 | -0.454 | +28.99 | +12.28 | above 5.6 | 4.33 |
| S1427 | 29.063 | -0.862 | +29.77 | +12.97 | 5.53 | 2.41 |

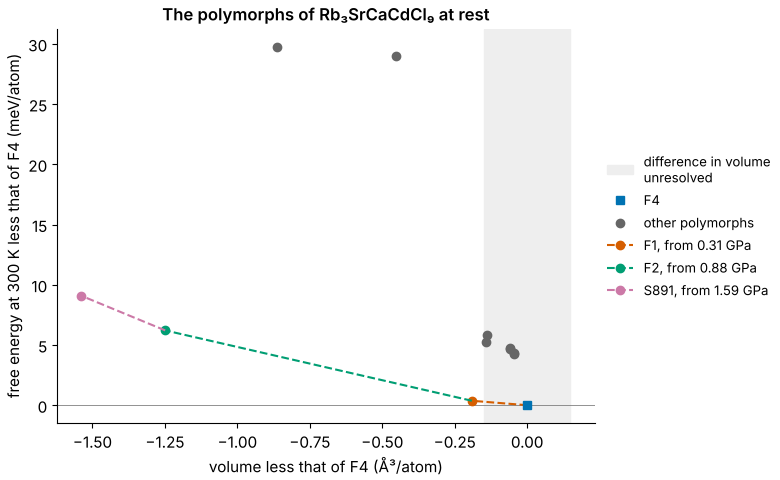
Each polymorph's free energy at 300 K against its static volume, both counted from those of F4. Pressure favours the points to the left. A dashed line leads to each polymorph that takes over, and its steepness is proportional to the pressure at which it does.

First order neglects that two polymorphs may compress differently, so it holds only at a pressure that is small beside the bulk modulus. That of F4's main ordering is 28.0 GPa, and the order is followed to a fifth of it, 5.6 GPa. At 300 K, F1 takes over from F4 at 0.37/(0.191 × 6.2415) = 0.31 GPa. Moving their difference in volume by 0.149 either way makes that 0.17 to 1.41 GPa, and each meV per atom of error in their free energies moves it by 0.84 GPa. At 300 K, F2 takes over from F1 at 5.84/(1.058 × 6.2415) = 0.88 GPa. Moving their difference in volume by 0.149 either way makes that 0.78 to 1.03 GPa, and each meV per atom of error in their free energies moves it by 0.15 GPa. At 300 K, S891 takes over from F2 at 2.87/(0.289 × 6.2415) = 1.59 GPa. Moving their difference in volume by 0.149 either way makes that 1.05 to 3.28 GPa, and each meV per atom of error in their free energies moves it by 0.55 GPa.

### How far to trust it

The thermal terms are the learned potential's and harmonic, which is poor for a polymorph with soft modes, and nothing here measures their error. The volumes are static ones at rest, so thermal expansion is left out. Only polymorphs that were calculated in DFT are compared, so a denser one that is high at rest would be missed, and so would decomposition into other compounds.
